# The search for the structures of Sr2SnB12O21 (part 1 of 2)

The nominal charges in Sr2SnB12O21 are Sr +2, Sn +2, B +3 and O -2. A search relaxed 33801 starts, in cells of up to 36 atoms, and found 4243 distinct states, numbered from the lowest. These energies come from a learned interatomic potential, not from DFT, and are for static structures at zero pressure. They are in meV per atom above the lowest state. A structure is given by its space group, its conventional cell in Å and degrees, and one atom of each site, with its Wyckoff position and fractional coordinates. Wave vectors and meshes refer to the primitive cell that was calculated, which isn't always the one printed. An atom's neighbours are those within 1.2 times the distance of its nearest, with each distance scaled by the two atoms' covalent radii, and any within the sum of those radii.

## The course of the search

Of the states, 1 lies within 5 meV/atom of the lowest, 1 within 10, 2 within 25, 368 within 50 and 1785 within 100. After the first search, 3 more lineages each began from starts of their own, and then all were merged. Before the merger the first search ended at +42.3 meV/atom, and the others at 0.0, +24.5 and +58.6. No start reached the lowest state directly: it came from changing or reordering another, so a lower state may well exist. Within 50 meV/atom of it, starts reached 368 states, 165 of them only once and 43 twice. By the Chao1 estimate about 308 more in that range were missed.

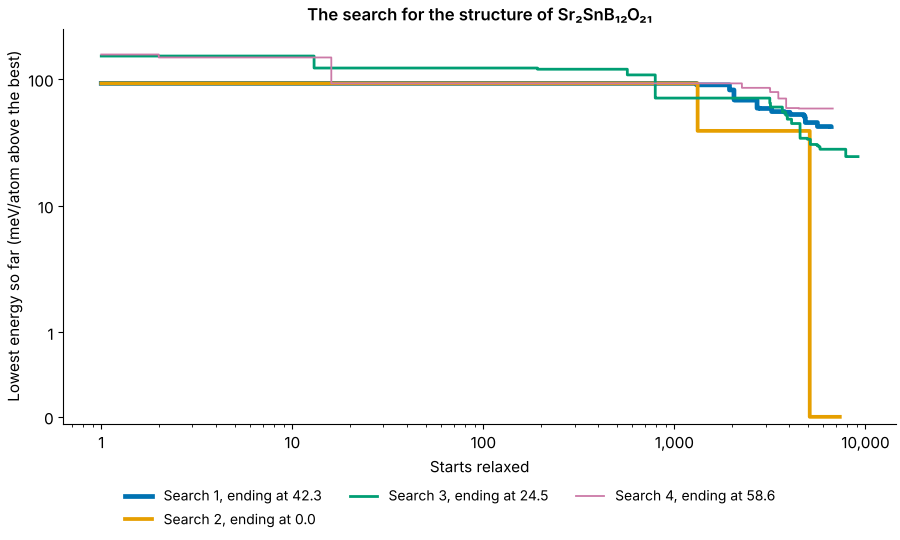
The lowest energy against the number of starts in 4 independent searches, which ended at 42.3, 0.0, 24.5 and 58.6 meV/atom above the lowest state. They were then merged, and 3,960 more starts, not shown, found nothing lower. The energy axis is linear up to 1 meV/atom and logarithmic above.

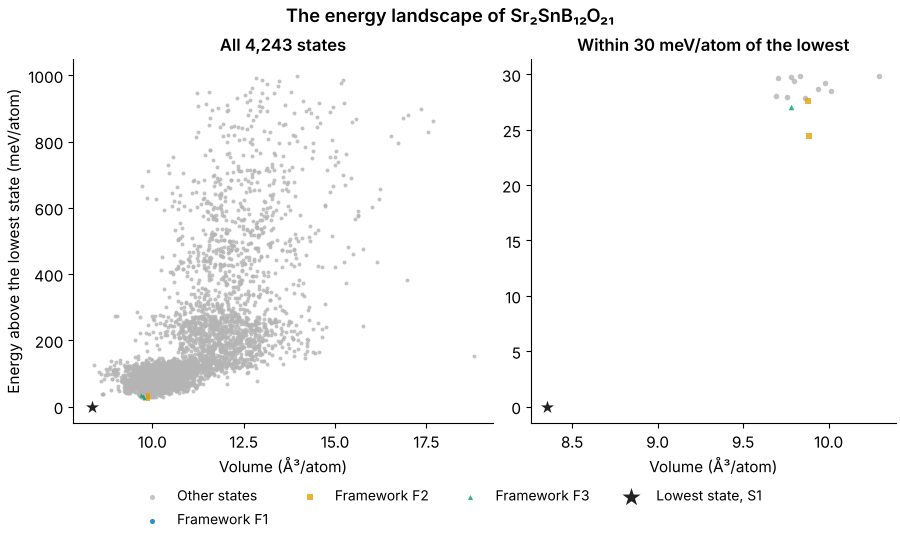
The energy and volume of the 4,243 states that the search relaxed fully, of which 15 lie within 30 meV/atom of the lowest. The lowest, S1, has space group P1 and 8.36 Å³/atom. Only the lower starts were followed to the end, so high states are under-counted. A framework's colour marks any state that loosely matches its geometry, in a cell of any size.

## The low-lying structures

S1, with 36 atoms in the cell that was calculated:
P1; a 6.110, b 6.167, c 8.608, α 78.4, β 71.4, γ 89.1
Sr 0.359 0.809 0.388
Sr 0.692 0.474 0.721
Sn 0.996 0.156 0.041
B 0.847 0.627 0.326
B 0.494 0.000 0.701
B 0.864 0.000 0.438
B 0.232 0.611 0.081
B 0.510 0.959 0.992
B 0.161 0.335 0.368
B 0.527 0.334 0.106
B 0.893 0.941 0.747
B 0.181 0.295 0.658
B 0.831 0.670 0.034
B 0.195 0.667 0.774
B 0.564 0.276 0.413
O 0.666 0.465 0.440
O 0.065 0.502 0.251
O 0.775 0.739 0.188
O 0.092 0.681 0.960
O 0.894 0.773 0.423
O 0.422 0.779 0.705
O 0.039 0.772 0.690
O 0.338 0.797 0.107
O 0.731 0.833 0.917
O 0.448 0.076 0.852
O 0.756 0.011 0.627
O 0.572 0.109 0.084
O 0.117 0.415 0.519
O 0.704 0.104 0.357
O 0.995 0.136 0.772
O 0.089 0.114 0.379
O 0.395 0.169 0.585
O 0.425 0.345 0.291
O 0.222 0.437 0.761
O 0.760 0.446 0.036
O 0.378 0.443 0.021
Sr has 10 O at 2.48–2.87 Å; Sn has 5 O at 2.28–2.70 Å (uncounted ones from 2.79); B has 4 O at 1.41–1.57 Å.
Volume 8.36 Å³/atom. Energy 0.0 meV/atom.
By those neighbours, the Sr polyhedra share edges and faces with one another and form chains; no two Sn share an anion; the B polyhedra share corners with one another and form a three-dimensional network. All the bonds between cations and anions together form a three-dimensional network.

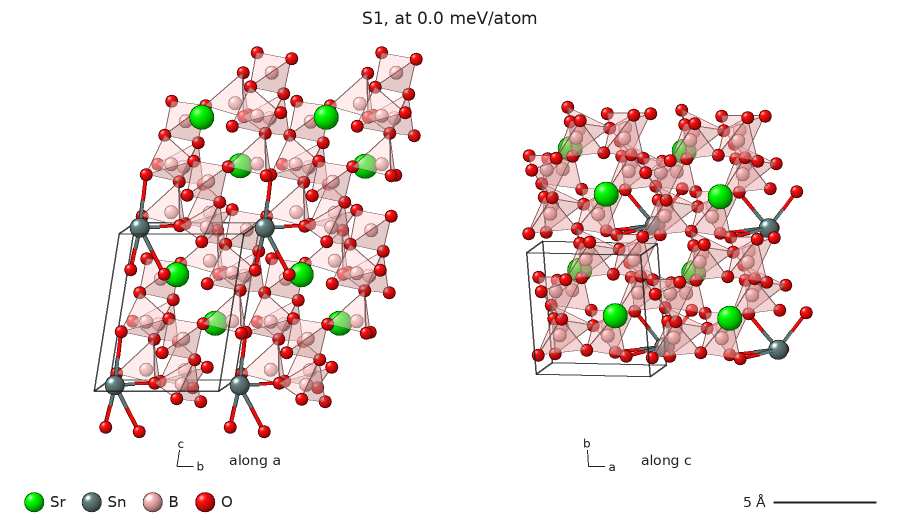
S1, at 0.0 meV/atom, seen along a (left) and along c (right), with its conventional cell outlined. Polyhedra are drawn round B, and the bonds of Sr are left out.

S2, with 36 atoms in the cell that was calculated:
P1; a 6.501, b 6.577, c 9.571, α 87.9, β 89.7, γ 60.5
Sr 0.044 0.524 0.498
Sr 0.475 0.089 0.158
Sn 0.511 0.655 0.802
B 0.127 0.780 0.170
B 0.942 0.759 0.844
B 0.869 0.158 0.819
B 0.953 0.217 0.176
B 0.156 0.012 0.447
B 0.716 0.190 0.484
B 0.509 0.972 0.539
B 0.111 0.396 0.856
B 0.570 0.552 0.191
B 0.488 0.627 0.450
B 0.896 0.599 0.099
B 0.514 0.106 0.783
O 0.647 0.234 0.765
O 0.395 0.103 0.659
O 0.594 0.639 0.322
O 0.085 0.574 0.747
O 0.337 0.208 0.893
O 0.722 0.287 0.183
O 0.689 0.864 0.826
O 0.915 0.784 0.172
O 0.036 0.372 0.173
O 0.583 0.715 0.561
O 0.513 0.397 0.483
O 0.222 0.783 0.452
O 0.335 0.580 0.165
O 0.651 0.659 0.083
O 0.014 0.582 0.965
O 0.720 0.982 0.495
O 0.322 0.081 0.426
O 0.919 0.338 0.829
O 0.132 0.988 0.176
O 0.929 0.192 0.468
O 0.014 0.933 0.862
Sr has 7 or 8 O at 2.46–2.89 Å (uncounted ones from 2.96); Sn has 4 O at 2.21–2.49 Å; B has 3 or 4 O at 1.34–1.52 Å.
Volume 9.89 Å³/atom. Energy +24.5 meV/atom.
By those neighbours, the Sr polyhedra share corners with one another and form isolated groups; no two Sn share an anion; the B polyhedra share corners and edges with one another and form a three-dimensional network. All the bonds between cations and anions together form a three-dimensional network.

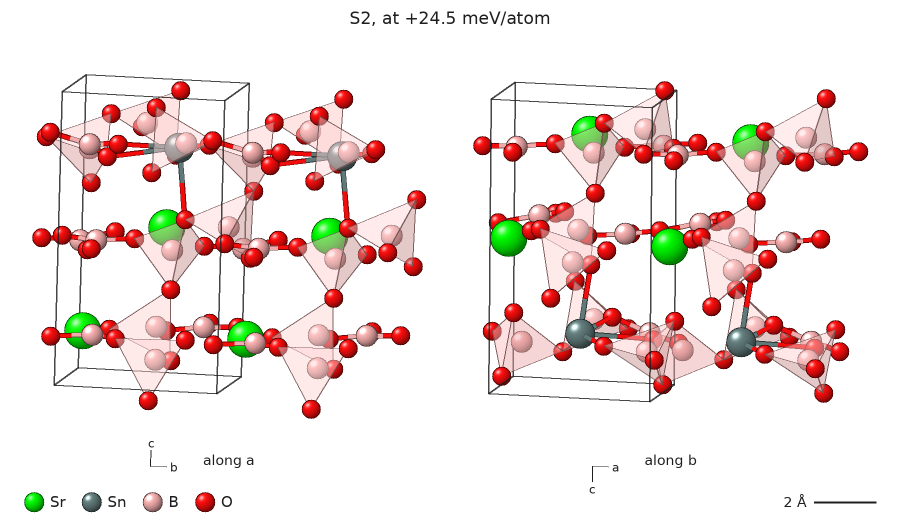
S2, at +24.5 meV/atom, seen along a (left) and along b (right), with its conventional cell outlined. Polyhedra are drawn round B where four to nine neighbours enclose it, and the bonds of Sr are left out.

S3, with 36 atoms in the cell that was calculated:
P1; a 6.527, b 6.535, c 9.456, α 91.8, β 90.5, γ 119.1
Sr 0.387 0.385 0.171
Sr 0.998 0.317 0.523
Sn 0.483 0.897 0.821
B 0.886 0.983 0.209
B 0.043 0.336 0.888
B 0.000 0.973 0.784
B 0.059 0.718 0.170
B 0.875 0.710 0.493
B 0.333 0.960 0.479
B 0.468 0.404 0.531
B 0.825 0.539 0.820
B 0.491 0.907 0.208
B 0.550 0.801 0.471
B 0.818 0.281 0.136
B 0.386 0.319 0.795
O 0.416 0.555 0.440
O 0.385 0.430 0.669
O 0.489 0.931 0.367
O 0.032 0.538 0.829
O 0.615 0.341 0.832
O 0.565 0.126 0.146
O 0.287 0.392 0.909
O 0.945 0.211 0.249
O 0.851 0.517 0.165
O 0.927 0.137 0.772
O 0.477 0.913 0.589
O 0.802 0.874 0.481
O 0.659 0.820 0.182
O 0.265 0.717 0.157
O 0.910 0.244 0.009
O 0.326 0.169 0.472
O 0.722 0.483 0.526
O 0.827 0.748 0.798
O 0.067 0.934 0.190
O 0.098 0.753 0.474
O 0.233 0.047 0.781
Sr has 8 O at 2.48–2.78 Å; Sn has 4 O at 2.20–2.59 Å; B has 3 or 4 O at 1.35–1.56 Å.
Volume 9.78 Å³/atom. Energy +27.1 meV/atom.
By those neighbours, the Sr polyhedra share edges with one another and form isolated groups; no two Sn share an anion; the B polyhedra share corners and edges with one another and form a three-dimensional network. All the bonds between cations and anions together form a three-dimensional network.

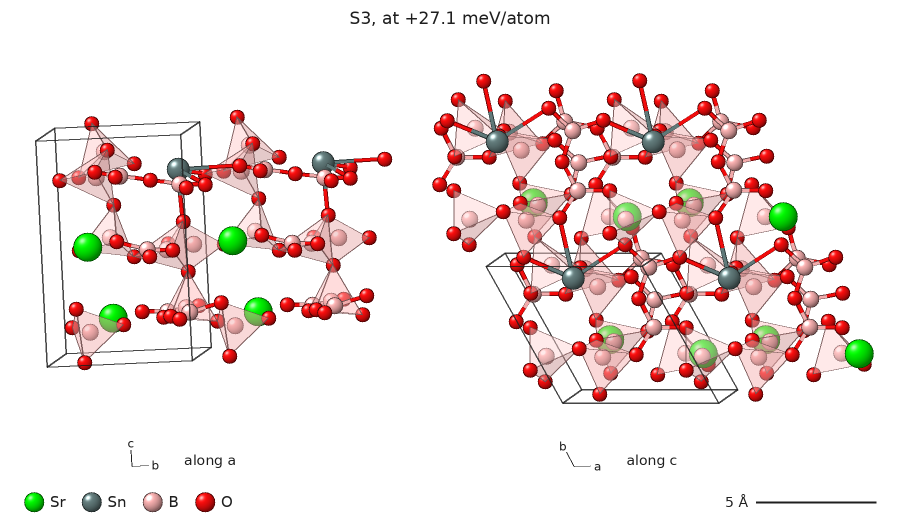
S3, at +27.1 meV/atom, seen along a (left) and along c (right), with its conventional cell outlined. Polyhedra are drawn round B where four to nine neighbours enclose it, and the bonds of Sr are left out.

S4, with 36 atoms in the cell that was calculated:
P1; a 6.505, b 6.585, c 9.543, α 87.1, β 88.3, γ 60.6
Sr 0.477 0.658 0.811
Sr 0.467 0.081 0.169
Sn 0.044 0.559 0.515
B 0.113 0.778 0.168
B 0.947 0.756 0.841
B 0.884 0.154 0.815
B 0.939 0.216 0.180
B 0.160 0.021 0.454
B 0.722 0.198 0.485
B 0.518 0.970 0.539
B 0.123 0.382 0.854
B 0.556 0.553 0.187
B 0.494 0.633 0.451
B 0.890 0.592 0.091
B 0.530 0.096 0.785
O 0.658 0.232 0.770
O 0.408 0.093 0.663
O 0.567 0.656 0.312
O 0.107 0.568 0.742
O 0.348 0.202 0.895
O 0.707 0.289 0.189
O 0.704 0.859 0.825
O 0.902 0.781 0.162
O 0.026 0.366 0.163
O 0.598 0.715 0.555
O 0.520 0.404 0.488
O 0.225 0.791 0.473
O 0.323 0.582 0.156
O 0.645 0.649 0.072
O 0.020 0.574 0.958
O 0.728 0.988 0.496
O 0.332 0.081 0.429
O 0.941 0.325 0.823
O 0.115 0.986 0.185
O 0.933 0.200 0.467
O 0.033 0.923 0.852
Sr has 7 or 9 O at 2.42–2.95 Å (uncounted ones from 2.96); Sn has 4 O at 2.22–2.58 Å; B has 3 or 4 O at 1.34–1.55 Å.
Volume 9.88 Å³/atom. Energy +27.6 meV/atom.
By those neighbours, the Sr polyhedra share corners with one another and form isolated groups; no two Sn share an anion; the B polyhedra share corners and edges with one another and form a three-dimensional network. All the bonds between cations and anions together form a three-dimensional network.

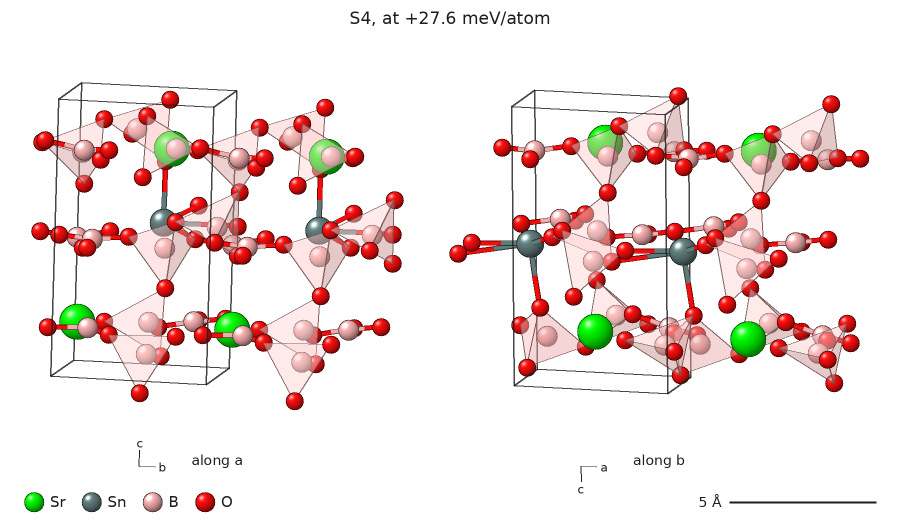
S4, at +27.6 meV/atom, seen along a (left) and along b (right), with its conventional cell outlined. Polyhedra are drawn round B where four to nine neighbours enclose it, and the bonds of Sr are left out.

S5, with 36 atoms in the cell that was calculated:
P1; a 6.490, b 6.575, c 9.598, α 94.7, β 90.5, γ 119.4
Sr 0.957 0.528 0.503
Sr 0.543 0.092 0.837
Sn 0.474 0.642 0.196
B 0.884 0.774 0.824
B 0.037 0.741 0.156
B 0.111 0.144 0.182
B 0.145 0.215 0.839
B 0.849 0.021 0.556
B 0.287 0.196 0.515
B 0.494 0.978 0.457
B 0.867 0.377 0.143
B 0.434 0.613 0.804
B 0.510 0.636 0.545
B 0.048 0.532 0.893
B 0.470 0.093 0.215
O 0.339 0.225 0.234
O 0.601 0.104 0.340
O 0.387 0.651 0.664
O 0.898 0.564 0.251
O 0.638 0.184 0.106
O 0.376 0.368 0.820
O 0.289 0.845 0.177
O 0.903 0.576 0.791
O 0.980 0.281 0.859
O 0.425 0.720 0.429
O 0.487 0.405 0.512
O 0.779 0.792 0.557
O 0.683 0.779 0.847
O 0.297 0.679 0.897
O 0.952 0.549 0.031
O 0.284 0.987 0.503
O 0.684 0.094 0.574
O 0.062 0.323 0.173
O 0.097 0.985 0.833
O 0.074 0.196 0.535
O 0.963 0.913 0.142
Sr has 9 or 10 O at 2.47–2.96 Å; Sn has 4 O at 2.21–2.49 Å; B has 3 or 4 O at 1.34–1.55 Å.
Volume 9.86 Å³/atom. Energy +27.9 meV/atom.
By those neighbours, the Sr polyhedra share corners and edges with one another and form chains; no two Sn share an anion; the B polyhedra share corners and edges with one another and form a three-dimensional network. All the bonds between cations and anions together form a three-dimensional network.

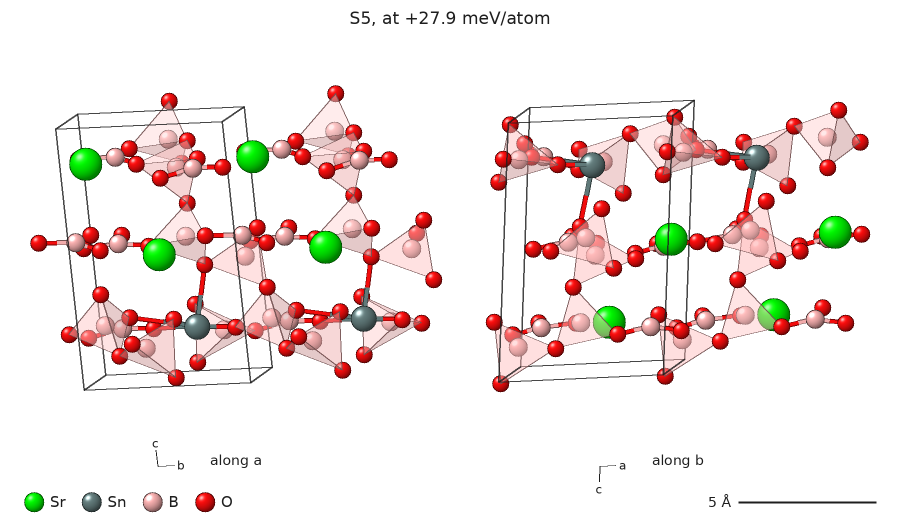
S5, at +27.9 meV/atom, seen along a (left) and along b (right), with its conventional cell outlined. Polyhedra are drawn round B where four to nine neighbours enclose it, and the bonds of Sr are left out.

S6, with 36 atoms in the cell that was calculated:
P1; a 6.540, b 6.556, c 9.428, α 88.7, β 88.3, γ 60.4
Sr 0.429 0.654 0.828
Sr 0.398 0.092 0.200
Sn 0.965 0.557 0.487
B 0.908 0.055 0.803
B 0.042 0.746 0.150
B 0.804 0.201 0.153
B 0.080 0.322 0.820
B 0.936 0.081 0.467
B 0.387 0.782 0.458
B 0.524 0.423 0.460
B 0.880 0.533 0.149
B 0.520 0.104 0.800
B 0.582 0.024 0.529
B 0.847 0.737 0.898
B 0.469 0.592 0.190
O 0.454 0.250 0.458
O 0.413 0.605 0.345
O 0.518 0.999 0.669
O 0.027 0.570 0.256
O 0.635 0.671 0.163
O 0.603 0.920 0.913
O 0.256 0.742 0.117
O 0.991 0.822 0.827
O 0.869 0.526 0.830
O 0.854 0.978 0.182
O 0.577 0.838 0.441
O 0.847 0.944 0.516
O 0.678 0.211 0.794
O 0.290 0.310 0.839
O 0.964 0.641 0.037
O 0.424 0.610 0.569
O 0.783 0.316 0.442
O 0.567 0.351 0.147
O 0.083 0.113 0.794
O 0.169 0.003 0.441
O 0.962 0.281 0.135
Sr has 8 or 9 O at 2.44–2.96 Å (uncounted ones from 2.97); Sn has 4 O at 2.22–2.45 Å; B has 3 or 4 O at 1.34–1.55 Å.
Volume 9.76 Å³/atom. Energy +28.0 meV/atom.
By those neighbours, no two Sr share an anion; no two Sn share an anion; the B polyhedra share corners and edges with one another and form a three-dimensional network. All the bonds between cations and anions together form a three-dimensional network.

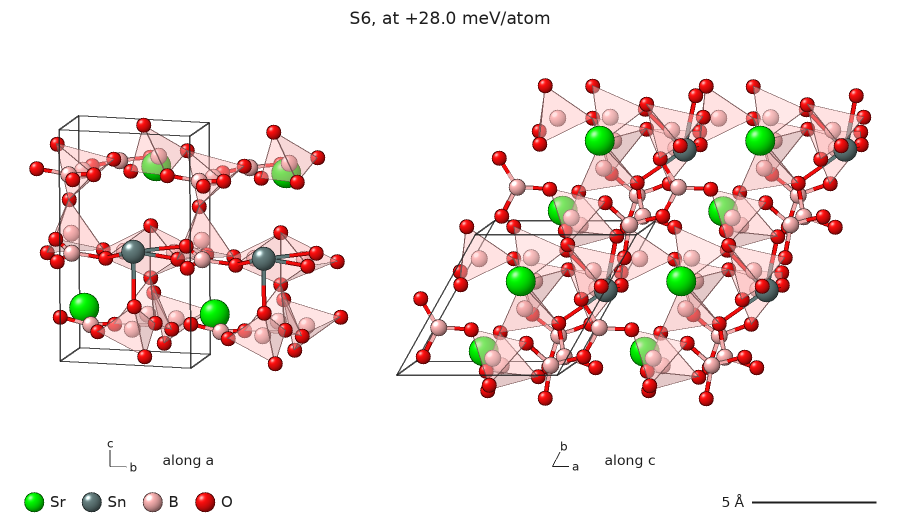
S6, at +28.0 meV/atom, seen along a (left) and along c (right), with its conventional cell outlined. Polyhedra are drawn round B where four to nine neighbours enclose it, and the bonds of Sr are left out.

S7, with 36 atoms in the cell that was calculated:
P1; a 6.544, b 6.564, c 9.355, α 89.9, β 88.7, γ 60.3
Sr 0.008 0.594 0.174
Sr 0.353 0.653 0.512
Sn 0.442 0.122 0.818
B 0.114 0.001 0.188
B 0.283 0.697 0.876
B 0.949 0.096 0.831
B 0.680 0.265 0.180
B 0.861 0.255 0.495
B 0.648 0.008 0.471
B 0.954 0.576 0.530
B 0.647 0.546 0.850
B 0.436 0.073 0.202
B 0.273 0.168 0.471
B 0.504 0.683 0.129
B 0.926 0.723 0.793
O 0.166 0.413 0.444
O 0.041 0.593 0.667
O 0.461 0.034 0.360
O 0.457 0.565 0.762
O 0.703 0.733 0.829
O 0.580 0.856 0.129
O 0.095 0.651 0.909
O 0.276 0.768 0.207
O 0.688 0.468 0.194
O 0.185 0.953 0.856
O 0.458 0.057 0.585
O 0.097 0.091 0.484
O 0.184 0.161 0.175
O 0.475 0.265 0.165
O 0.476 0.616 0.984
O 0.856 0.795 0.452
O 0.790 0.482 0.530
O 0.856 0.326 0.864
O 0.886 0.050 0.181
O 0.682 0.212 0.466
O 0.830 0.994 0.774
Sr has 6 or 9 O at 2.43–2.85 Å (uncounted ones from 2.95); Sn has 4 O at 2.21–2.45 Å; B has 3 or 4 O at 1.34–1.58 Å.
Volume 9.69 Å³/atom. Energy +28.0 meV/atom.
By those neighbours, the Sr polyhedra share corners with one another and form isolated groups; no two Sn share an anion; the B polyhedra share corners and edges with one another and form a three-dimensional network. All the bonds between cations and anions together form a three-dimensional network.

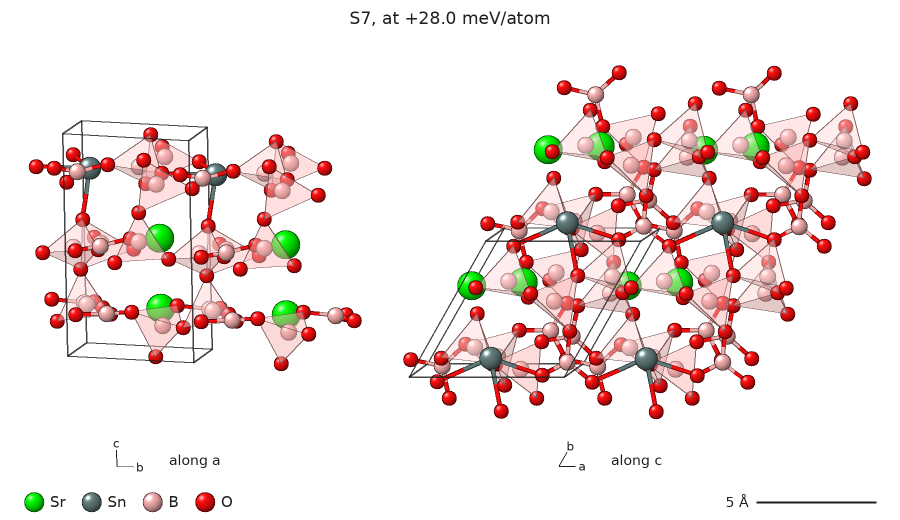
S7, at +28.0 meV/atom, seen along a (left) and along c (right), with its conventional cell outlined. Polyhedra are drawn round B where four to nine neighbours enclose it, and the bonds of Sr are left out.

S8, with 36 atoms in the cell that was calculated:
P1; a 6.541, b 6.572, c 9.692, α 85.5, β 88.5, γ 60.2
Sr 0.550 0.967 0.512
Sr 0.579 0.495 0.172
Sn 0.107 0.446 0.861
B 0.908 0.844 0.178
B 0.662 0.107 0.845
B 0.107 0.960 0.832
B 0.178 0.016 0.190
B 0.060 0.860 0.480
B 0.882 0.298 0.478
B 0.470 0.555 0.533
B 0.520 0.885 0.866
B 0.131 0.404 0.200
B 0.170 0.456 0.458
B 0.499 0.079 0.105
B 0.470 0.573 0.791
O 0.984 0.704 0.464
O 0.565 0.578 0.659
O 0.370 0.404 0.545
O 0.643 0.948 0.757
O 0.567 0.650 0.897
O 0.026 0.243 0.209
O 0.473 0.349 0.834
O 0.701 0.054 0.184
O 0.413 0.933 0.173
O 0.199 0.738 0.790
O 0.671 0.490 0.432
O 0.259 0.394 0.319
O 0.920 0.635 0.164
O 0.306 0.326 0.086
O 0.598 0.987 0.972
O 0.879 0.087 0.491
O 0.289 0.799 0.477
O 0.259 0.045 0.850
O 0.119 0.843 0.183
O 0.081 0.297 0.511
O 0.879 0.103 0.861
Sr has 7 or 9 O at 2.44–2.81 Å; Sn has 4 O at 2.16–2.43 Å; B has 3 or 4 O at 1.35–1.57 Å.
Volume 10.01 Å³/atom. Energy +28.5 meV/atom.
By those neighbours, no two Sr share an anion; no two Sn share an anion; the B polyhedra share corners and edges with one another and form a three-dimensional network. All the bonds between cations and anions together form a three-dimensional network.

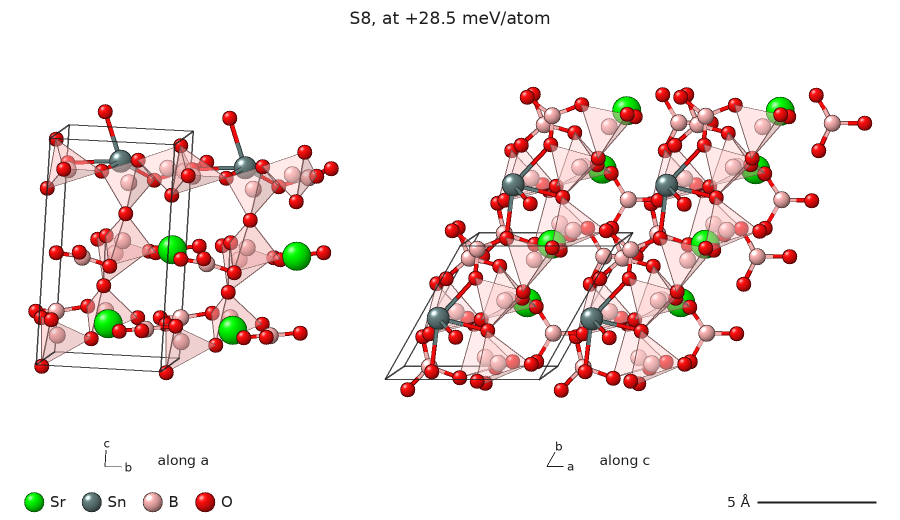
S8, at +28.5 meV/atom, seen along a (left) and along c (right), with its conventional cell outlined. Polyhedra are drawn round B where four to nine neighbours enclose it, and the bonds of Sr are left out.

S9, with 36 atoms in the cell that was calculated:
P1; a 6.487, b 6.601, c 9.654, α 84.0, β 89.3, γ 60.6
Sr 0.309 0.081 0.479
Sr 0.899 0.509 0.832
Sn 0.360 0.649 0.142
B 0.915 0.111 0.216
B 0.373 0.943 0.888
B 0.022 0.996 0.788
B 0.659 0.935 0.176
B 0.713 0.189 0.515
B 0.976 0.749 0.524
B 0.427 0.587 0.537
B 0.582 0.170 0.836
B 0.874 0.493 0.200
B 0.826 0.498 0.460
B 0.228 0.168 0.126
B 0.358 0.607 0.799
O 0.573 0.648 0.443
O 0.477 0.619 0.676
O 0.959 0.484 0.336
O 0.583 0.963 0.857
O 0.382 0.376 0.844
O 0.052 0.413 0.097
O 0.452 0.686 0.908
O 0.148 0.048 0.240
O 0.453 0.138 0.176
O 0.189 0.066 0.771
O 0.954 0.556 0.566
O 0.882 0.251 0.511
O 0.754 0.342 0.199
O 0.670 0.729 0.152
O 0.251 0.032 0.012
O 0.177 0.755 0.496
O 0.479 0.345 0.524
O 0.795 0.168 0.811
O 0.869 0.933 0.201
O 0.761 0.961 0.512
O 0.090 0.766 0.790
Sr has 8 or 9 O at 2.45–2.92 Å; Sn has 5 O at 2.32–2.58 Å; B has 3 or 4 O at 1.34–1.54 Å.
Volume 9.94 Å³/atom. Energy +28.7 meV/atom.
By those neighbours, the Sr polyhedra share corners with one another and form isolated groups; no two Sn share an anion; the B polyhedra share corners with one another and form a three-dimensional network. All the bonds between cations and anions together form a three-dimensional network.

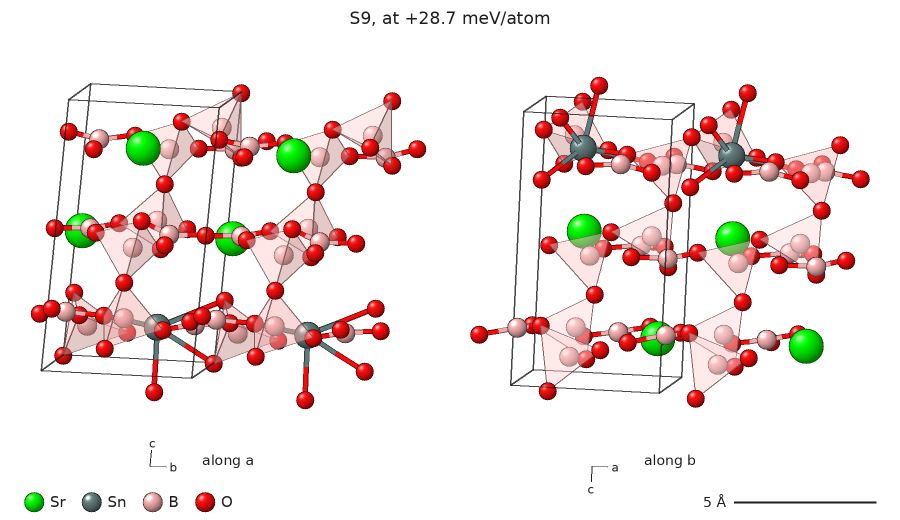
S9, at +28.7 meV/atom, seen along a (left) and along b (right), with its conventional cell outlined. Polyhedra are drawn round B where four to nine neighbours enclose it, and the bonds of Sr are left out.

S10, with 36 atoms in the cell that was calculated:
P1; a 6.542, b 6.562, c 9.648, α 90.5, β 91.8, γ 119.8
Sr 0.470 0.044 0.497
Sr 0.915 0.487 0.157
Sn 0.440 0.540 0.787
B 0.237 0.140 0.173
B 0.225 0.884 0.841
B 0.929 0.031 0.835
B 0.795 0.965 0.172
B 0.988 0.161 0.447
B 0.814 0.725 0.485
B 0.024 0.511 0.540
B 0.588 0.107 0.861
B 0.458 0.583 0.197
B 0.372 0.495 0.452
B 0.407 0.900 0.102
B 0.960 0.423 0.793
O 0.279 0.580 0.564
O 0.877 0.410 0.655
O 0.368 0.604 0.327
O 0.405 0.048 0.748
O 0.772 0.342 0.891
O 0.724 0.738 0.191
O 0.177 0.644 0.829
O 0.233 0.930 0.182
O 0.642 0.049 0.164
O 0.068 0.260 0.806
O 0.604 0.525 0.491
O 0.219 0.229 0.448
O 0.437 0.350 0.172
O 0.348 0.658 0.091
O 0.402 0.001 0.966
O 0.021 0.724 0.491
O 0.914 0.323 0.427
O 0.691 0.950 0.846
O 0.026 0.143 0.166
O 0.812 0.936 0.472
O 0.006 0.877 0.853
Sr has 8 O at 2.48–2.92 Å; Sn has 4 O at 2.20–2.44 Å; B has 3 or 4 O at 1.34–1.55 Å.
Volume 9.98 Å³/atom. Energy +29.2 meV/atom.
By those neighbours, the Sr polyhedra share corners with one another and form isolated groups; no two Sn share an anion; the B polyhedra share corners and edges with one another and form a three-dimensional network. All the bonds between cations and anions together form a three-dimensional network.

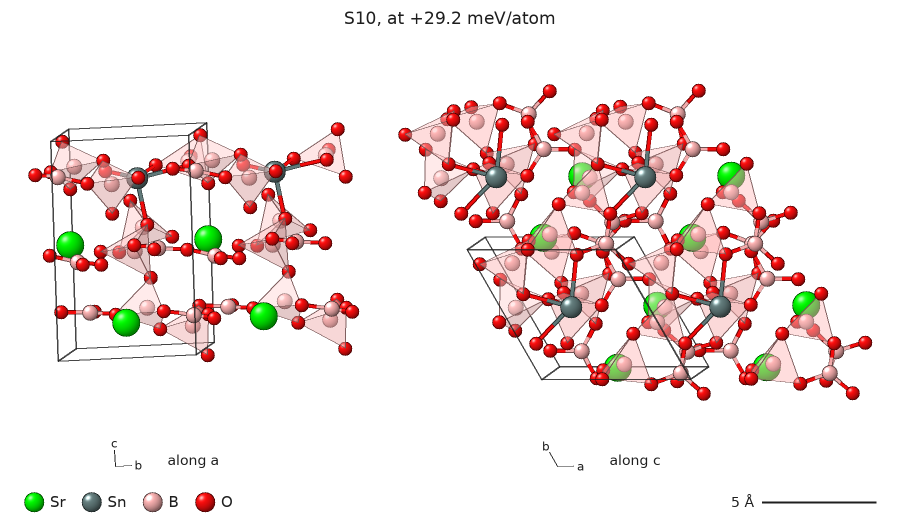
S10, at +29.2 meV/atom, seen along a (left) and along c (right), with its conventional cell outlined. Polyhedra are drawn round B where four to nine neighbours enclose it, and the bonds of Sr are left out.

S11, with 36 atoms in the cell that was calculated:
P1; a 6.544, b 6.571, c 9.428, α 88.8, β 89.9, γ 60.5
Sr 0.188 0.472 0.819
Sr 0.619 0.389 0.162
Sn 0.619 0.913 0.497
B 0.114 0.797 0.118
B 0.756 0.978 0.840
B 0.087 0.066 0.839
B 0.287 0.060 0.149
B 0.149 0.894 0.511
B 0.853 0.339 0.519
B 0.491 0.480 0.536
B 0.544 0.816 0.845
B 0.053 0.486 0.195
B 0.108 0.539 0.462
B 0.721 0.867 0.111
B 0.691 0.382 0.801
O 0.310 0.424 0.560
O 0.684 0.375 0.645
O 0.177 0.462 0.323
O 0.312 0.018 0.856
O 0.533 0.608 0.854
O 0.801 0.652 0.188
O 0.615 0.223 0.861
O 0.886 0.959 0.130
O 0.294 0.844 0.139
O 0.675 0.869 0.730
O 0.900 0.532 0.518
O 0.012 0.803 0.472
O 0.177 0.569 0.086
O 0.495 0.058 0.153
O 0.715 0.835 0.953
O 0.663 0.375 0.421
O 0.386 0.741 0.535
O 0.007 0.908 0.825
O 0.079 0.260 0.152
O 0.071 0.124 0.528
O 0.932 0.300 0.841
Sr has 7 O at 2.44–2.83 Å; Sn has 4 O at 2.22–2.33 Å; B has 3 or 4 O at 1.35–1.56 Å.
Volume 9.80 Å³/atom. Energy +29.4 meV/atom.
By those neighbours, the Sr polyhedra share corners with one another and form isolated groups; no two Sn share an anion; the B polyhedra share corners and edges with one another and form a three-dimensional network. All the bonds between cations and anions together form a three-dimensional network.

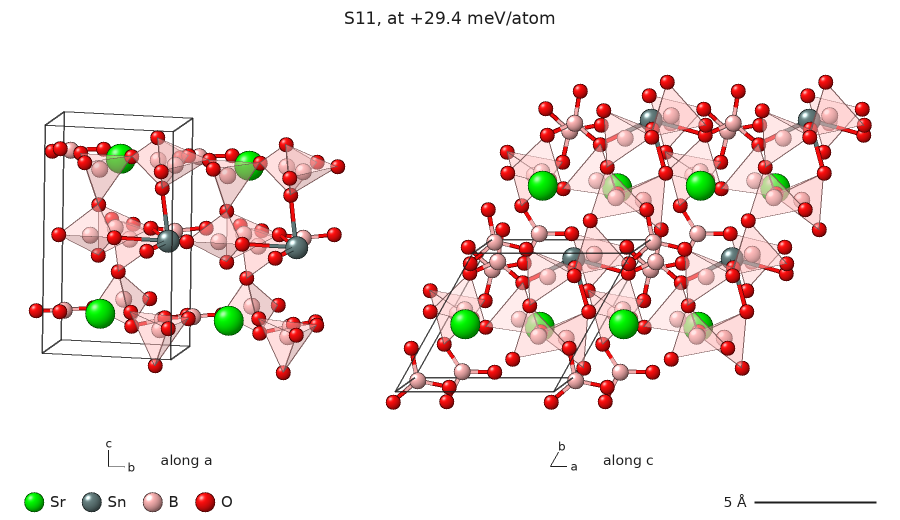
S11, at +29.4 meV/atom, seen along a (left) and along c (right), with its conventional cell outlined. Polyhedra are drawn round B where four to nine neighbours enclose it, and the bonds of Sr are left out.

S12, with 36 atoms in the cell that was calculated:
P1; a 6.533, b 6.589, c 9.383, α 84.6, β 86.6, γ 60.3
Sr 0.390 0.574 0.183
Sr 0.341 0.048 0.497
Sn 0.896 0.542 0.828
B 0.983 0.085 0.186
B 0.317 0.965 0.875
B 0.919 0.033 0.827
B 0.722 0.909 0.180
B 0.734 0.170 0.512
B 0.992 0.734 0.517
B 0.435 0.570 0.532
B 0.464 0.182 0.842
B 0.927 0.472 0.203
B 0.848 0.474 0.469
B 0.309 0.157 0.120
B 0.296 0.641 0.794
O 0.600 0.622 0.443
O 0.436 0.633 0.672
O 0.999 0.453 0.347
O 0.438 0.025 0.754
O 0.280 0.426 0.827
O 0.133 0.401 0.109
O 0.364 0.729 0.910
O 0.219 0.010 0.192
O 0.517 0.117 0.198
O 0.059 0.122 0.862
O 0.958 0.551 0.579
O 0.900 0.233 0.526
O 0.823 0.314 0.188
O 0.728 0.705 0.161
O 0.401 0.067 0.978
O 0.197 0.723 0.469
O 0.500 0.326 0.513
O 0.686 0.169 0.850
O 0.935 0.905 0.181
O 0.784 0.945 0.494
O 0.025 0.817 0.771
Sr has 8 O at 2.48–2.93 Å (uncounted ones from 2.98); Sn has 4 O at 2.23–2.42 Å; B has 3 or 4 O at 1.34–1.57 Å.
Volume 9.70 Å³/atom. Energy +29.6 meV/atom.
By those neighbours, the Sr polyhedra share corners with one another and form isolated groups; no two Sn share an anion; the B polyhedra share corners and edges with one another and form a three-dimensional network. All the bonds between cations and anions together form a three-dimensional network.

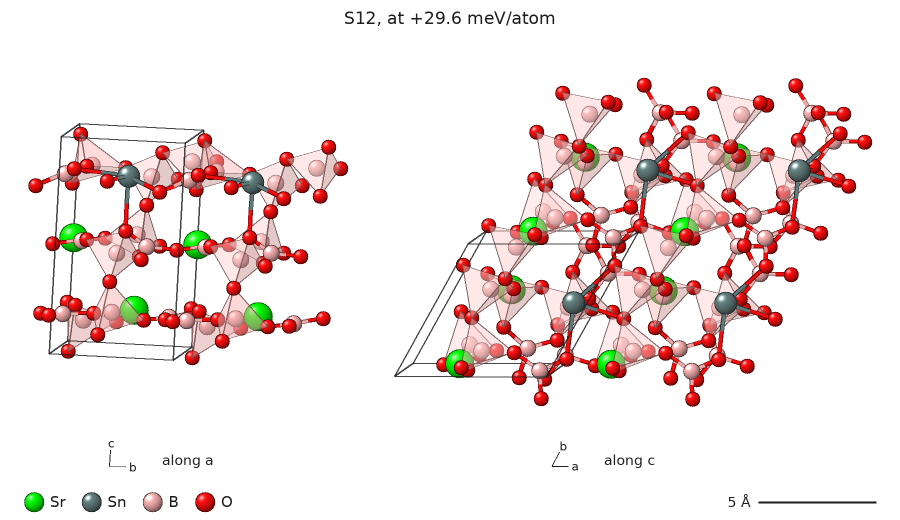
S12, at +29.6 meV/atom, seen along a (left) and along c (right), with its conventional cell outlined. Polyhedra are drawn round B where four to nine neighbours enclose it, and the bonds of Sr are left out.

S13, with 36 atoms in the cell that was calculated:
P1; a 6.554, b 6.579, c 9.446, α 85.3, β 86.0, γ 60.2
Sr 0.594 0.492 0.521
Sr 0.540 0.985 0.835
Sn 0.112 0.497 0.202
B 0.948 0.091 0.855
B 0.680 0.284 0.164
B 0.126 0.984 0.171
B 0.205 0.654 0.876
B 0.184 0.998 0.560
B 0.925 0.824 0.532
B 0.506 0.055 0.476
B 0.541 0.648 0.142
B 0.056 0.403 0.832
B 0.128 0.386 0.563
B 0.646 0.478 0.882
B 0.488 0.016 0.213
O 0.330 0.306 0.464
O 0.571 0.932 0.350
O 0.199 0.384 0.704
O 0.639 0.467 0.261
O 0.596 0.831 0.113
O 0.806 0.556 0.820
O 0.487 0.236 0.162
O 0.715 0.247 0.834
O 0.410 0.651 0.839
O 0.219 0.113 0.213
O 0.933 0.617 0.519
O 0.022 0.228 0.558
O 0.105 0.159 0.881
O 0.174 0.472 0.937
O 0.652 0.461 0.037
O 0.719 0.031 0.542
O 0.414 0.928 0.581
O 0.278 0.751 0.143
O 0.998 0.863 0.849
O 0.138 0.820 0.538
O 0.894 0.066 0.160
Sr has 7 or 9 O at 2.46–2.98 Å; Sn has 4 O at 2.21–2.52 Å; B has 3 or 4 O at 1.35–1.55 Å.
Volume 9.78 Å³/atom. Energy +29.8 meV/atom.
By those neighbours, the Sr polyhedra share corners with one another and form chains; no two Sn share an anion; the B polyhedra share corners and edges with one another and form a three-dimensional network. All the bonds between cations and anions together form a three-dimensional network.

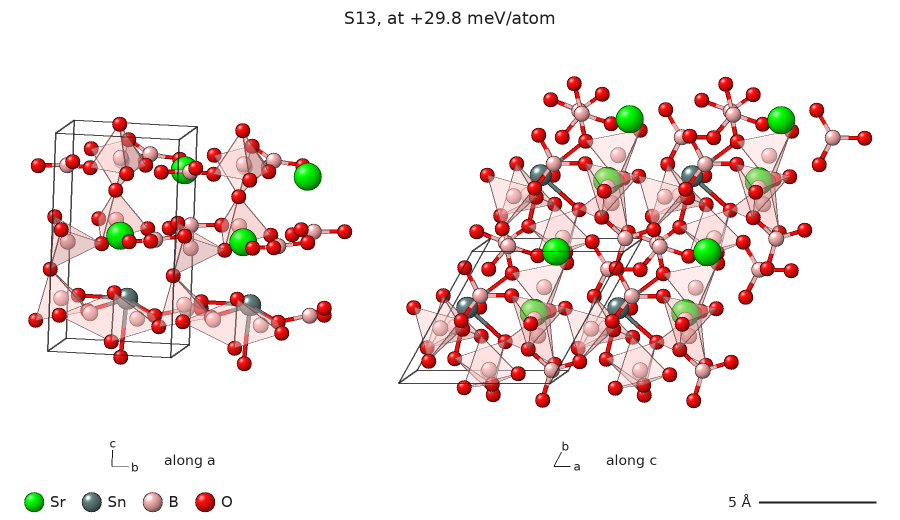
S13, at +29.8 meV/atom, seen along a (left) and along c (right), with its conventional cell outlined. Polyhedra are drawn round B where four to nine neighbours enclose it, and the bonds of Sr are left out.

S14, with 36 atoms in the cell that was calculated:
P1; a 6.459, b 6.504, c 10.082, α 85.1, β 86.4, γ 61.5
Sr 0.375 0.543 0.230
Sr 0.935 0.595 0.882
Sn 0.426 0.978 0.541
B 0.977 0.081 0.183
B 0.300 0.930 0.861
B 0.850 0.108 0.843
B 0.712 0.910 0.162
B 0.888 0.137 0.552
B 0.066 0.701 0.529
B 0.515 0.482 0.536
B 0.443 0.169 0.833
B 0.921 0.475 0.190
B 0.867 0.499 0.439
B 0.294 0.154 0.093
B 0.523 0.517 0.789
O 0.622 0.554 0.422
O 0.506 0.610 0.650
O 0.995 0.483 0.316
O 0.342 0.068 0.743
O 0.368 0.410 0.817
O 0.124 0.403 0.096
O 0.484 0.697 0.878
O 0.214 0.001 0.167
O 0.515 0.120 0.146
O 0.779 0.338 0.815
O 0.867 0.686 0.517
O 0.990 0.273 0.518
O 0.820 0.310 0.185
O 0.724 0.702 0.137
O 0.325 0.097 0.951
O 0.282 0.526 0.494
O 0.652 0.221 0.563
O 0.694 0.021 0.845
O 0.917 0.904 0.199
O 0.050 0.902 0.577
O 0.073 0.940 0.873
Sr has 7 or 9 O at 2.46–2.97 Å (uncounted ones from 3.06); Sn has 3 O at 2.13–2.55 Å (uncounted ones from 2.57); B has 3 or 4 O at 1.34–1.54 Å.
Volume 10.30 Å³/atom. Energy +29.9 meV/atom.
By those neighbours, the Sr polyhedra share corners with one another and form chains; no two Sn share an anion; the B polyhedra share corners and edges with one another and form a three-dimensional network. All the bonds between cations and anions together form a three-dimensional network.

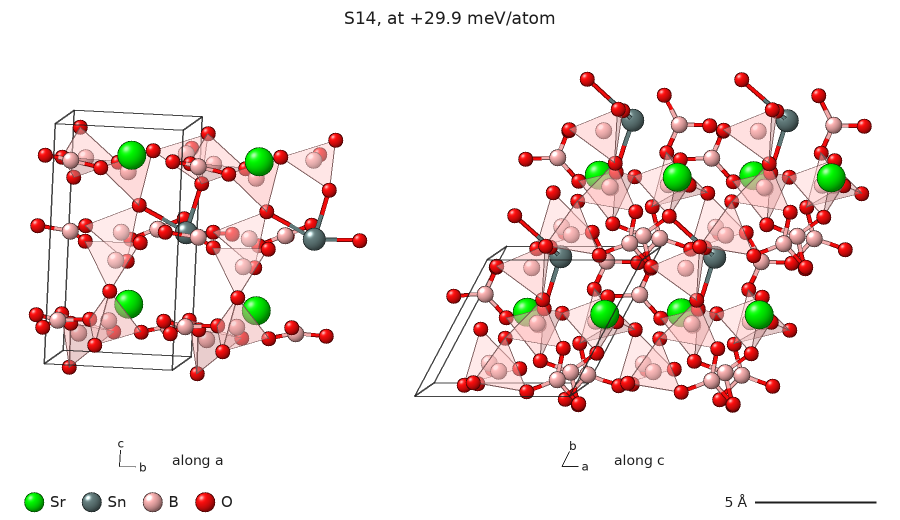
S14, at +29.9 meV/atom, seen along a (left) and along c (right), with its conventional cell outlined. Polyhedra are drawn round B where four to nine neighbours enclose it, and the bonds of Sr are left out.

S15, with 36 atoms in the cell that was calculated:
P1; a 6.527, b 6.546, c 9.516, α 85.8, β 87.6, γ 60.8
Sr 0.463 0.572 0.222
Sr 0.938 0.483 0.858
Sn 0.486 0.046 0.547
B 0.059 0.878 0.866
B 0.788 0.918 0.199
B 0.052 0.091 0.204
B 0.383 0.961 0.892
B 0.940 0.168 0.581
B 0.119 0.735 0.545
B 0.911 0.526 0.478
B 0.373 0.168 0.133
B 0.466 0.574 0.827
B 0.559 0.510 0.563
B 0.601 0.124 0.876
B 0.992 0.481 0.216
O 0.669 0.587 0.452
O 0.060 0.457 0.358
O 0.552 0.616 0.690
O 0.587 0.129 0.202
O 0.198 0.414 0.124
O 0.444 0.090 0.989
O 0.793 0.714 0.176
O 0.212 0.654 0.830
O 0.466 0.070 0.770
O 0.892 0.321 0.188
O 0.331 0.547 0.518
O 0.707 0.239 0.577
O 0.606 0.333 0.877
O 0.511 0.715 0.923
O 0.835 0.920 0.884
O 0.913 0.730 0.542
O 0.014 0.329 0.592
O 0.286 0.016 0.201
O 0.132 0.040 0.885
O 0.115 0.942 0.571
O 0.001 0.910 0.223
Sr has 8 or 9 O at 2.48–2.99 Å; Sn has 3 O at 2.13–2.53 Å; B has 3 or 4 O at 1.35–1.55 Å.
Volume 9.83 Å³/atom. Energy +29.9 meV/atom.
By those neighbours, the Sr polyhedra share corners with one another and form chains; no two Sn share an anion; the B polyhedra share corners and edges with one another and form a three-dimensional network. All the bonds between cations and anions together form a three-dimensional network.

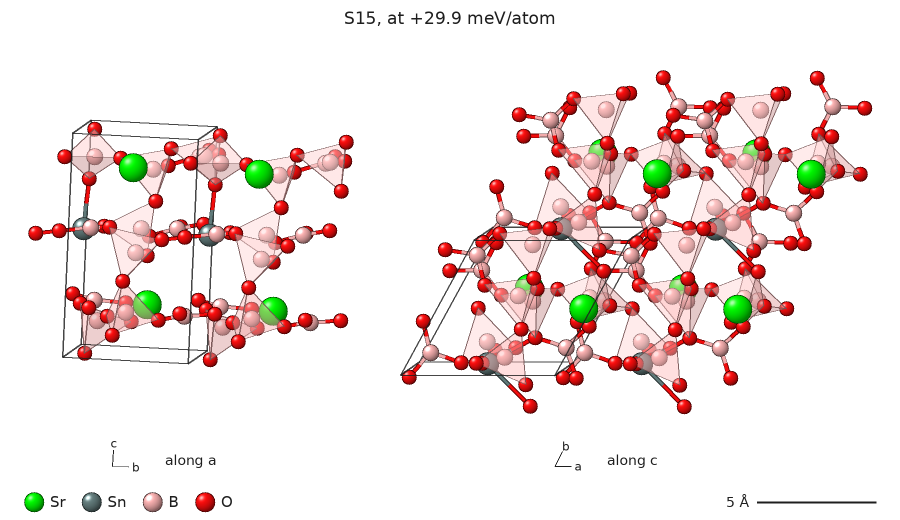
S15, at +29.9 meV/atom, seen along a (left) and along c (right), with its conventional cell outlined. Polyhedra are drawn round B where four to nine neighbours enclose it, and the bonds of Sr are left out.

S16, with 36 atoms in the cell that was calculated:
P1; a 6.549, b 6.552, c 9.727, α 90.8, β 91.1, γ 119.8
Sr 0.936 0.532 0.487
Sr 0.514 0.065 0.823
Sn 0.450 0.544 0.142
B 0.867 0.751 0.821
B 0.107 0.760 0.150
B 0.960 0.056 0.164
B 0.040 0.191 0.821
B 0.829 0.021 0.546
B 0.265 0.197 0.512
B 0.468 0.972 0.457
B 0.885 0.395 0.134
B 0.424 0.530 0.799
B 0.496 0.635 0.545
B 0.098 0.575 0.895
B 0.568 0.026 0.206
O 0.763 0.791 0.544
O 0.567 0.112 0.339
O 0.394 0.723 0.445
O 0.940 0.580 0.241
O 0.653 0.211 0.104
O 0.268 0.265 0.802
O 0.348 0.810 0.163
O 0.077 0.753 0.813
O 0.954 0.342 0.834
O 0.733 0.921 0.201
O 0.467 0.405 0.506
O 0.406 0.638 0.679
O 0.657 0.550 0.826
O 0.345 0.629 0.913
O 0.995 0.581 0.027
O 0.262 0.988 0.506
O 0.667 0.092 0.569
O 0.046 0.296 0.152
O 0.864 0.960 0.826
O 0.055 0.201 0.526
O 0.108 0.976 0.135
Sr has 7 or 9 O at 2.42–2.86 Å (uncounted ones from 2.94); Sn has 4 O at 2.17–2.47 Å; B has 3 or 4 O at 1.34–1.56 Å.
Volume 10.05 Å³/atom. Energy +30.1 meV/atom.
By those neighbours, the Sr polyhedra share corners with one another and form isolated groups; no two Sn share an anion; the B polyhedra share corners and edges with one another and form a three-dimensional network. All the bonds between cations and anions together form a three-dimensional network.

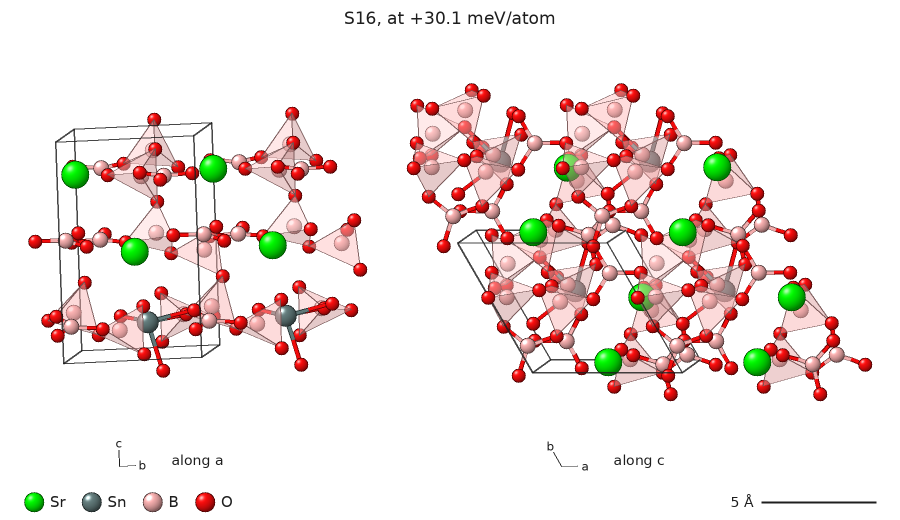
S16, at +30.1 meV/atom, seen along a (left) and along c (right), with its conventional cell outlined. Polyhedra are drawn round B where four to nine neighbours enclose it, and the bonds of Sr are left out.

S17, with 36 atoms in the cell that was calculated:
P1; a 6.519, b 6.560, c 9.806, α 89.8, β 88.4, γ 60.3
Sr 0.629 0.514 0.796
Sr 0.481 0.912 0.169
Sn 0.021 0.440 0.458
B 0.949 0.048 0.171
B 0.952 0.852 0.820
B 0.115 0.120 0.895
B 0.901 0.411 0.071
B 0.173 0.890 0.456
B 0.732 0.068 0.474
B 0.536 0.831 0.534
B 0.204 0.434 0.745
B 0.562 0.389 0.176
B 0.498 0.498 0.436
B 0.126 0.605 0.147
B 0.496 0.010 0.783
O 0.627 0.572 0.526
O 0.445 0.911 0.668
O 0.561 0.513 0.297
O 0.048 0.413 0.668
O 0.429 0.256 0.775
O 0.335 0.405 0.146
O 0.744 0.855 0.818
O 0.717 0.125 0.187
O 0.917 0.612 0.124
O 0.354 0.974 0.900
O 0.528 0.270 0.473
O 0.238 0.662 0.467
O 0.124 0.815 0.172
O 0.653 0.476 0.064
O 0.165 0.652 0.796
O 0.740 0.858 0.491
O 0.343 0.953 0.435
O 0.012 0.352 0.933
O 0.036 0.197 0.152
O 0.943 0.071 0.461
O 0.952 0.057 0.854
Sr has 9 or 10 O at 2.54–2.89 Å; Sn has 4 O at 2.08–2.48 Å; B has 3 or 4 O at 1.34–1.54 Å.
Volume 10.11 Å³/atom. Energy +30.1 meV/atom.
By those neighbours, the Sr polyhedra share edges with one another and form isolated groups; no two Sn share an anion; the B polyhedra share corners with one another and form a three-dimensional network. All the bonds between cations and anions together form a three-dimensional network.

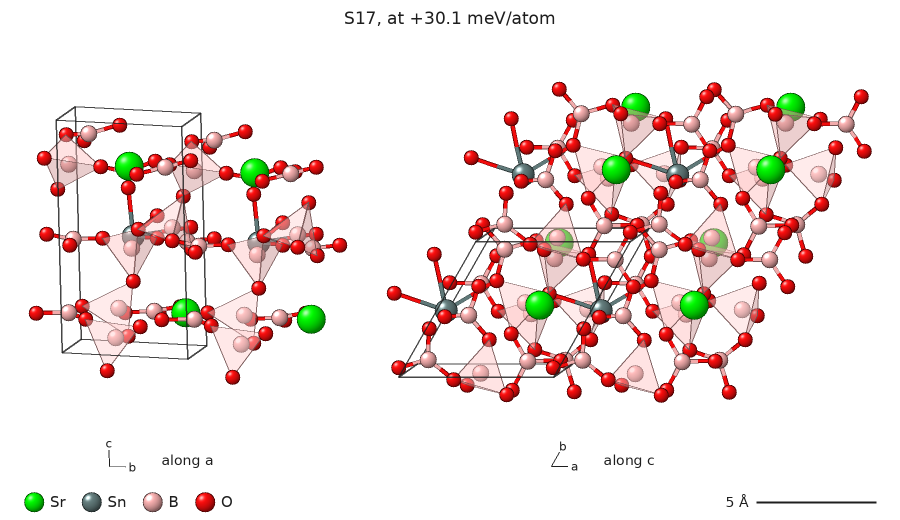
S17, at +30.1 meV/atom, seen along a (left) and along c (right), with its conventional cell outlined. Polyhedra are drawn round B where four to nine neighbours enclose it, and the bonds of Sr are left out.

S18, with 36 atoms in the cell that was calculated:
P1; a 6.561, b 6.566, c 9.341, α 90.0, β 89.0, γ 60.6
Sr 0.459 0.368 0.851
Sr 0.388 0.001 0.164
Sn 0.951 0.498 0.494
B 0.877 0.095 0.148
B 0.970 0.265 0.832
B 0.058 0.864 0.820
B 0.041 0.647 0.150
B 0.923 0.990 0.492
B 0.374 0.833 0.517
B 0.522 0.049 0.540
B 0.802 0.690 0.895
B 0.473 0.418 0.195
B 0.556 0.379 0.462
B 0.813 0.500 0.157
B 0.385 0.948 0.802
O 0.478 0.278 0.577
O 0.437 0.936 0.649
O 0.420 0.406 0.340
O 0.789 0.487 0.841
O 0.579 0.904 0.889
O 0.573 0.571 0.164
O 0.200 0.194 0.840
O 0.961 0.249 0.134
O 0.862 0.645 0.049
O 0.897 0.099 0.814
O 0.564 0.592 0.504
O 0.824 0.210 0.437
O 0.645 0.173 0.137
O 0.269 0.469 0.108
O 0.919 0.582 0.269
O 0.402 0.998 0.425
O 0.780 0.895 0.521
O 0.998 0.696 0.824
O 0.041 0.866 0.163
O 0.151 0.848 0.525
O 0.290 0.793 0.831
Sr has 7 or 8 O at 2.44–2.82 Å; Sn has 4 O at 2.16–2.47 Å; B has 3 or 4 O at 1.34–1.56 Å.
Volume 9.74 Å³/atom. Energy +30.1 meV/atom.
By those neighbours, the Sr polyhedra share edges with one another and form isolated groups; no two Sn share an anion; the B polyhedra share corners and edges with one another and form a three-dimensional network. All the bonds between cations and anions together form a three-dimensional network.

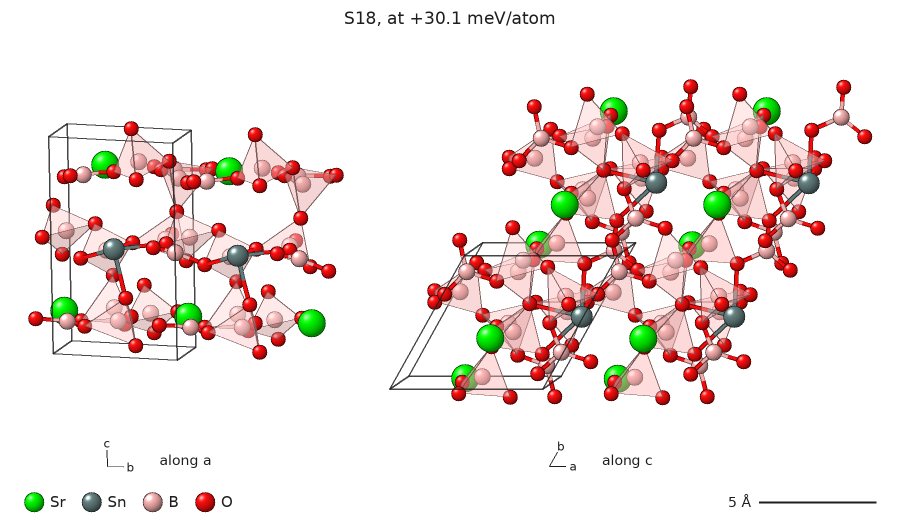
S18, at +30.1 meV/atom, seen along a (left) and along c (right), with its conventional cell outlined. Polyhedra are drawn round B where four to nine neighbours enclose it, and the bonds of Sr are left out.

S19, with 36 atoms in the cell that was calculated:
P1; a 6.564, b 6.570, c 9.330, α 89.9, β 89.3, γ 60.4
Sr 0.965 0.402 0.837
Sr 0.459 0.422 0.161
Sn 0.494 0.956 0.510
B 0.058 0.887 0.845
B 0.127 0.094 0.148
B 0.952 0.833 0.158
B 0.609 0.050 0.855
B 0.001 0.925 0.502
B 0.847 0.376 0.480
B 0.063 0.524 0.458
B 0.566 0.904 0.125
B 0.390 0.481 0.804
B 0.395 0.555 0.536
B 0.463 0.822 0.854
B 0.876 0.512 0.201
O 0.294 0.478 0.423
O 0.955 0.437 0.348
O 0.428 0.418 0.659
O 0.332 0.094 0.159
O 0.631 0.683 0.189
O 0.533 0.582 0.860
O 0.919 0.297 0.124
O 0.210 0.973 0.865
O 0.563 0.913 0.740
O 0.132 0.882 0.159
O 0.606 0.565 0.493
O 0.222 0.824 0.558
O 0.136 0.657 0.833
O 0.425 0.279 0.890
O 0.597 0.878 0.965
O 0.012 0.399 0.574
O 0.908 0.781 0.474
O 0.024 0.601 0.141
O 0.827 0.052 0.845
O 0.861 0.153 0.469
O 0.723 0.994 0.168
Sr has 7 or 8 O at 2.43–2.85 Å; Sn has 4 O at 2.19–2.39 Å; B has 3 or 4 O at 1.34–1.57 Å.
Volume 9.72 Å³/atom. Energy +30.3 meV/atom.
By those neighbours, the Sr polyhedra share corners with one another and form chains; no two Sn share an anion; the B polyhedra share corners and edges with one another and form a three-dimensional network. All the bonds between cations and anions together form a three-dimensional network.

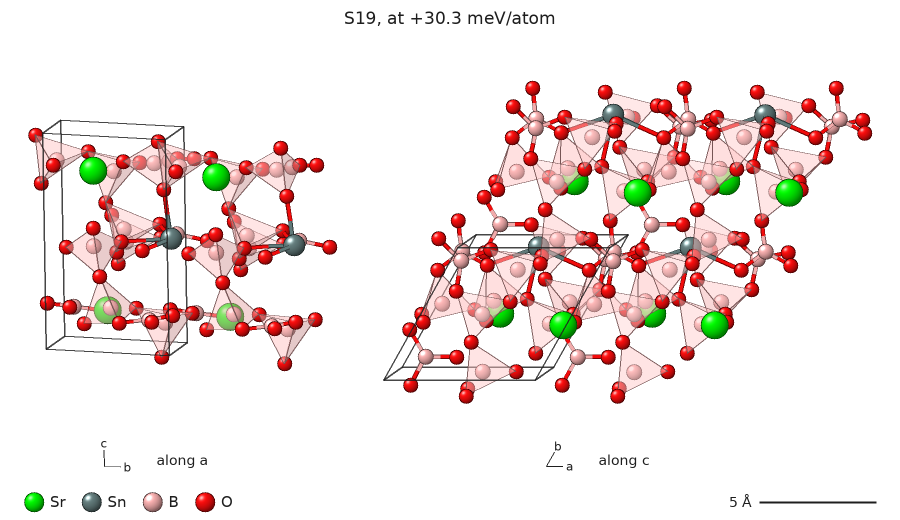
S19, at +30.3 meV/atom, seen along a (left) and along c (right), with its conventional cell outlined. Polyhedra are drawn round B where four to nine neighbours enclose it, and the bonds of Sr are left out.

S20, with 36 atoms in the cell that was calculated:
P1; a 6.530, b 6.548, c 9.545, α 85.6, β 83.9, γ 60.9
Sr 0.468 0.540 0.227
Sr 0.947 0.493 0.866
Sn 0.500 0.009 0.564
B 0.045 0.974 0.863
B 0.806 0.884 0.198
B 0.068 0.060 0.205
B 0.444 0.911 0.897
B 0.909 0.195 0.575
B 0.096 0.762 0.532
B 0.899 0.536 0.474
B 0.402 0.126 0.136
B 0.397 0.593 0.821
B 0.530 0.527 0.556
B 0.593 0.140 0.867
B 0.011 0.450 0.213
O 0.652 0.612 0.451
O 0.059 0.448 0.354
O 0.500 0.634 0.687
O 0.602 0.092 0.211
O 0.229 0.369 0.122
O 0.414 0.366 0.838
O 0.822 0.679 0.163
O 0.130 0.747 0.837
O 0.601 0.951 0.781
O 0.909 0.289 0.194
O 0.308 0.572 0.504
O 0.680 0.262 0.562
O 0.813 0.138 0.877
O 0.497 0.672 0.928
O 0.514 0.027 0.995
O 0.894 0.751 0.526
O 0.976 0.359 0.594
O 0.303 0.981 0.200
O 0.195 0.061 0.875
O 0.085 0.968 0.564
O 0.015 0.880 0.220
Sr has 7 or 9 O at 2.46–2.93 Å; Sn has 4 O at 2.19–2.57 Å (uncounted ones from 2.64); B has 3 or 4 O at 1.34–1.55 Å.
Volume 9.84 Å³/atom. Energy +30.4 meV/atom.
By those neighbours, the Sr polyhedra share corners with one another and form isolated groups; no two Sn share an anion; the B polyhedra share corners and edges with one another and form a three-dimensional network. All the bonds between cations and anions together form a three-dimensional network.

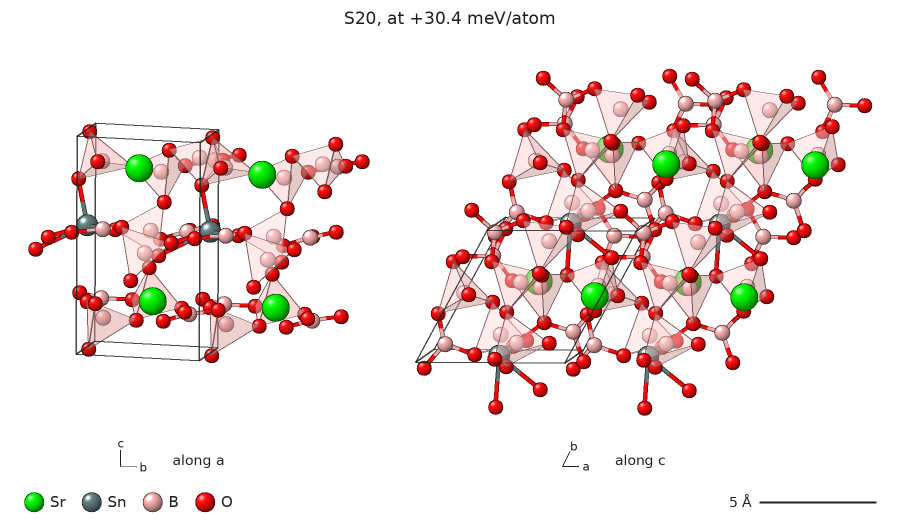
S20, at +30.4 meV/atom, seen along a (left) and along c (right), with its conventional cell outlined. Polyhedra are drawn round B where four to nine neighbours enclose it, and the bonds of Sr are left out.

S21, with 36 atoms in the cell that was calculated:
P1; a 6.575, b 6.582, c 9.404, α 87.6, β 88.7, γ 60.4
Sr 0.173 0.449 0.831
Sr 0.571 0.417 0.166
Sn 0.604 0.899 0.498
B 0.984 0.909 0.151
B 0.738 0.957 0.838
B 0.070 0.040 0.837
B 0.246 0.086 0.135
B 0.131 0.884 0.505
B 0.833 0.332 0.517
B 0.471 0.474 0.538
B 0.527 0.793 0.846
B 0.081 0.499 0.189
B 0.099 0.522 0.460
B 0.682 0.818 0.114
B 0.676 0.360 0.801
O 0.290 0.418 0.565
O 0.665 0.371 0.645
O 0.180 0.421 0.327
O 0.660 0.846 0.730
O 0.520 0.582 0.861
O 0.834 0.587 0.172
O 0.598 0.200 0.857
O 0.750 0.985 0.156
O 0.445 0.879 0.156
O 0.988 0.885 0.825
O 0.886 0.522 0.514
O 0.006 0.788 0.454
O 0.142 0.682 0.132
O 0.233 0.295 0.096
O 0.691 0.815 0.953
O 0.641 0.375 0.421
O 0.365 0.736 0.538
O 0.294 0.991 0.855
O 0.035 0.088 0.156
O 0.045 0.114 0.525
O 0.917 0.276 0.839
Sr has 7 O at 2.43–2.84 Å (uncounted ones from 2.94); Sn has 4 O at 2.20–2.40 Å; B has 3 or 4 O at 1.35–1.56 Å.
Volume 9.82 Å³/atom. Energy +30.5 meV/atom.

S22, with 36 atoms in the cell that was calculated:
P1; a 6.493, b 6.506, c 10.026, α 83.2, β 83.9, γ 61.4
Sr 0.492 0.610 0.767
Sr 0.397 0.045 0.113
Sn 0.051 0.550 0.457
B 0.955 0.002 0.813
B 0.043 0.712 0.138
B 0.790 0.168 0.147
B 0.126 0.266 0.829
B 0.873 0.127 0.441
B 0.307 0.946 0.471
B 0.528 0.500 0.463
B 0.875 0.496 0.160
B 0.565 0.054 0.810
B 0.522 0.135 0.559
B 0.889 0.672 0.901
B 0.459 0.548 0.205
O 0.459 0.379 0.577
O 0.394 0.524 0.350
O 0.556 0.989 0.682
O 0.019 0.544 0.247
O 0.631 0.632 0.185
O 0.641 0.845 0.906
O 0.258 0.716 0.128
O 0.038 0.765 0.829
O 0.918 0.466 0.838
O 0.842 0.943 0.137
O 0.320 0.144 0.490
O 0.731 0.029 0.467
O 0.725 0.159 0.812
O 0.334 0.246 0.862
O 0.981 0.587 0.038
O 0.482 0.728 0.506
O 0.789 0.364 0.437
O 0.555 0.317 0.151
O 0.132 0.064 0.795
O 0.109 0.972 0.417
O 0.952 0.247 0.151
Sr has 7 or 9 O at 2.43–3.03 Å; Sn has 4 O at 2.15–2.55 Å; B has 3 or 4 O at 1.34–1.57 Å.
Volume 10.24 Å³/atom. Energy +30.6 meV/atom.

S23, with 36 atoms in the cell that was calculated:
P1; a 6.490, b 6.553, c 9.828, α 83.2, β 89.0, γ 60.6
Sr 0.383 0.552 0.219
Sr 0.933 0.605 0.853
Sn 0.409 0.995 0.540
B 0.977 0.080 0.189
B 0.298 0.937 0.864
B 0.845 0.112 0.853
B 0.710 0.909 0.171
B 0.852 0.090 0.553
B 0.082 0.646 0.537
B 0.525 0.505 0.537
B 0.437 0.177 0.839
B 0.923 0.469 0.193
B 0.919 0.418 0.447
B 0.285 0.161 0.098
B 0.518 0.527 0.799
O 0.663 0.544 0.433
O 0.501 0.634 0.655
O 0.029 0.442 0.325
O 0.342 0.074 0.743
O 0.363 0.421 0.816
O 0.109 0.411 0.093
O 0.481 0.699 0.891
O 0.212 0.002 0.171
O 0.508 0.123 0.156
O 0.075 0.940 0.867
O 0.017 0.479 0.561
O 0.004 0.154 0.492
O 0.819 0.310 0.188
O 0.718 0.706 0.151
O 0.314 0.107 0.953
O 0.281 0.615 0.472
O 0.625 0.248 0.578
O 0.771 0.344 0.830
O 0.922 0.901 0.205
O 0.923 0.854 0.592
O 0.689 0.028 0.865
Sr has 7 or 9 O at 2.44–2.87 Å; Sn has 3 O at 2.11–2.34 Å; B has 3 or 4 O at 1.34–1.54 Å.
Volume 10.03 Å³/atom. Energy +30.7 meV/atom.
